# Growing a film: the amorphous limit and substrates: BaSr2Br3Cl3, polymorph F1

The nominal charges in BaSr2Br3Cl3 are Ba +2, Sr +2, Br -1 and Cl -1.

Five copies of S1, of 108 atoms each, were melted in the learned potential at 2500 K, which is superheated and no melting point, and held there for 8 ps. Each liquid was relaxed as it stood, and also cooled from 1875 to 500 K at 43 K/ps and then relaxed.

To melt it, the crystal was expanded and heated in steps. The slowest element's mean square displacement in each step, as the median of the five, and then in each held liquid over its second half:
```
1200 K  0.65 Å²
1600 K  1.47 Å²
2000 K  2.30 Å²
2500 K  4.88 Å²
in the liquids: 10.3 14.0 14.6 11.7 14.7 Å²
```

Energies in meV/atom at 0 K. Strongest Bragg peak (S1 has 0.99; above 0.5 not counted as a glass). Share of the nominal anions bonded to another one.
```
melt  quench   E - E(S1)  V/V(S1)  Bragg peak  paired anions
   1  at once     +106.8     1.13        0.15           0.00
   2  at once     +117.2     1.12        0.11           0.00
   3  at once     +116.5     1.18        0.09           0.00
   4  at once     +107.7     1.16        0.08           0.00
   5  at once     +111.2     1.15        0.09           0.00
   1  cooled      +108.1     1.18        0.13           0.00
   2  cooled      +106.7     1.14        0.09           0.00
   3  cooled      +103.9     1.15        0.09           0.00
   4  cooled      +103.4     1.14        0.09           0.00
   5  cooled       +97.9     1.15        0.17           0.00
at once: 5 glasses, lowest +106.8, mean +111.9, standard deviation 4.8
cooled: 5 glasses, lowest +97.9, mean +104.0, standard deviation 3.9
```

The samples are small and were cooled in picoseconds, so a real amorphous film would lie lower, and the limit is an upper bound. The standard deviation is between melts, and leaves out the error of the potential. Only lattices were compared, with nothing calculated of the interface or of reactions at it. Matches in large cells often arise by chance.

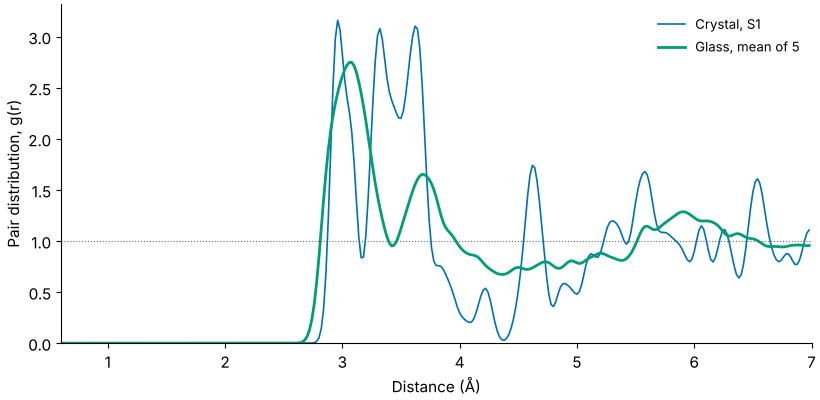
The pair distribution of all atoms in S1 and in the cooled glasses, broadened by 0.05 Å.

Each close polymorph's matches follow. Planes are indexed in the conventional cell on the first line, and a positive strain stretches the film.

```
F1: Pnma, a b c 7.942 4.646 9.229, angles 90.0 90.0 90.0, from DFT, at this ordering's positions with shared sites taken as one
substrate  face        film plane  cells, film:substrate  area (Å²)  film's strains (%)
CdTe       (1 1 1)     (0 0 1)                       1:2       36.9  +0.60 -0.72
KBr        (0 0 1)     (1 0 0)                       1:2       42.7  +0.17 -0.52
MgF2       (0 0 1)     (1 0 0)                       1:2       42.2  -0.42 -1.10
TiO2       (0 0 1)     (1 0 0)                       1:2       42.0  -0.69 -1.37
SiC        (0 0 0 1)   (0 0 1)                       2:9       73.6  +0.56 -0.76
Cu         (1 1 1)     (0 0 1)                      2:13       71.4  -1.01 -2.31
substrates that match: 11 of 29, the first 6 shown
```

```
F2: P2_1/m, a b c 8.017 4.578 13.878, angles 90.0 90.4 90.0, from DFT, at this ordering's positions with shared sites taken as one
substrate  face        film plane  cells, film:substrate  area (Å²)  film's strains (%)
CdTe       (1 1 1)     (0 0 1)                       1:2       36.9  +0.77 -0.34
MgF2       (0 0 1)     (1 0 0)                       1:3       63.3  +0.38 -0.67
SiC        (0 0 0 1)   (0 0 1)                       2:9       73.6  +0.73 -0.38
TiO2       (0 0 1)     (1 0 0)                       1:3       63.0  +0.11 -0.94
KBr        (0 0 1)     (1 0 0)                       1:3       64.1  +0.98 -0.08
Cu         (1 1 1)     (0 0 1)                      2:13       71.4  -0.84 -1.93
substrates that match: 8 of 29, the first 6 shown
```

```
F3: P-62m, a b c 7.975 7.975 4.593, angles 90.0 90.0 120.0, from DFT, at this ordering's positions with shared sites taken as one
substrate  face        film plane  cells, film:substrate  area (Å²)  film's strains (%)
CdTe       (1 1 1)     (1 0 0)                       1:2       36.9  +0.42 +0.18
GaAs       (1 1 1)     (0 0 1)                       1:4       55.3  +0.18 +0.18
Ge         (1 1 1)     (0 0 1)                       1:4       55.4  +0.26 +0.26
MgO        (1 1 1)     (0 0 1)                       1:7       53.1  -1.79 -1.79
SiC        (0 0 0 1)   (0 0 1)                       1:7       57.3  +1.98 +1.98
AlN        (0 0 0 1)   (0 0 1)                       1:7       58.3  +2.89 +2.89
substrates that match: 14 of 29, the first 6 shown
```

Those substrates' conventional cells, in Å, as relaxed in r²SCAN+rVV10:
```
CdTe     F-43m     6.523 6.523 6.523
KBr      Fm-3m     6.537 6.537 6.537
MgF2     P4_2/mnm  4.595 4.595 3.030
TiO2     P4_2/mnm  4.583 4.583 2.951
SiC      P6_3mc    3.074 3.074 10.063
Cu       Fm-3m     3.561 3.561 3.561
GaAs     F-43m     5.649 5.649 5.649
Ge       Fd-3m     5.654 5.654 5.654
MgO      Fm-3m     4.187 4.187 4.187
AlN      P6_3mc    3.101 3.101 4.969
```
